# The electronic structure of K2Na2Ca10Ag3HgCl28, state by state (part 1 of 2)

The nominal charges in K2Na2Ca10Ag3HgCl28 are K +1, Na +1, Ca +2, Ag +1, Hg +1 and Cl -1. A search with a learned interatomic potential found its low states, of which a few were chosen to stand for the rest. The states were relaxed in DFT (VASP 6.6.1, r²SCAN+rVV10, PAW, a cutoff of 600 eV, no spin-orbit coupling and no U), keeping their symmetry. They were picked by the potential's energies, as the lowest states of the close polymorphs and of some unlike ones, with samples of the orderings, so some low states are left out. The relaxations used a coarser k-mesh than the final energies and bands. Spins started parallel, so other magnetic orders weren't tried here. A structure is given by its space group, its conventional cell in Å and degrees, and one atom of each site, with its Wyckoff position and fractional coordinates. Wave vectors and meshes refer to the primitive cell that was calculated, which isn't always the one printed. An atom's neighbours are those within 1.2 times the distance of its nearest, with each distance scaled by the two atoms' covalent radii, and any within the sum of those radii.

F1-1, one ordering of polymorph F1, has 46 atoms in the cell that was calculated.
Its relaxation, from the learned potential's structure, with the volume in Å³/atom, the pressure in GPa, the largest force in eV/Å and the energy in meV/atom above the last step's:
25.610 +0.02 0.098 +0.34
25.610 +0.02 0.098 +0.34
25.101 +0.66 0.137 +0.87
25.479 +0.07 0.032 0.00
Relaxed:
P1; a 8.747, b 11.835, c 12.112, α 106.6, β 95.2, γ 99.7
K 0.190 0.262 0.014
K 0.692 0.756 0.013
Na 0.676 0.021 0.391
Na 0.433 0.001 0.994
Ca 0.896 0.753 0.377
Ca 0.458 0.380 0.803
Ca 0.255 0.013 0.604
Ca 0.226 0.634 0.786
Ca 0.796 0.263 0.229
Ca 0.392 0.252 0.375
Ca 0.959 0.884 0.807
Ca 0.757 0.515 0.607
Ca 0.723 0.131 0.783
Ca 0.299 0.764 0.226
Ag 0.178 0.523 0.396
Ag 0.534 0.506 0.234
Ag 0.031 0.009 0.227
Hg 0.925 0.501 0.012
Cl 0.517 0.587 0.747
Cl 0.597 0.496 0.023
Cl 0.427 0.160 0.839
Cl 0.234 0.523 0.185
Cl 0.841 0.255 0.009
Cl 0.209 0.774 0.442
Cl 0.353 0.009 0.310
Cl 0.245 0.854 0.744
Cl 0.983 0.996 0.443
Cl 0.818 0.745 0.585
Cl 0.062 0.502 0.577
Cl 0.483 0.244 0.163
Cl 0.183 0.433 0.856
Cl 0.607 0.766 0.287
Cl 0.016 0.089 0.746
Cl 0.116 0.001 0.021
Cl 0.928 0.662 0.835
Cl 0.726 0.022 0.173
Cl 0.349 0.768 0.010
Cl 0.707 0.272 0.442
Cl 0.847 0.509 0.302
Cl 0.743 0.351 0.742
Cl 0.485 0.496 0.446
Cl 0.316 0.243 0.584
Cl 0.558 0.999 0.580
Cl 0.989 0.759 0.168
Cl 0.679 0.933 0.859
Cl 0.103 0.262 0.286
K has 8 Cl at 3.02–3.45 Å; Na has 6 or 7 Cl at 2.65–3.17 Å; Ca has 6 or 7 Cl at 2.64–2.99 Å; Ag has 6 Cl at 2.56–2.97 Å; Hg has 7 Cl at 2.87–3.34 Å.
By those neighbours, no two K share an anion; the Na polyhedra share corners with one another and form isolated groups; the Ca polyhedra share corners and edges with one another and form a three-dimensional network; the Ag polyhedra share corners and edges with one another and form chains; no two Hg share an anion. All the bonds between cations and anions together form a three-dimensional network.

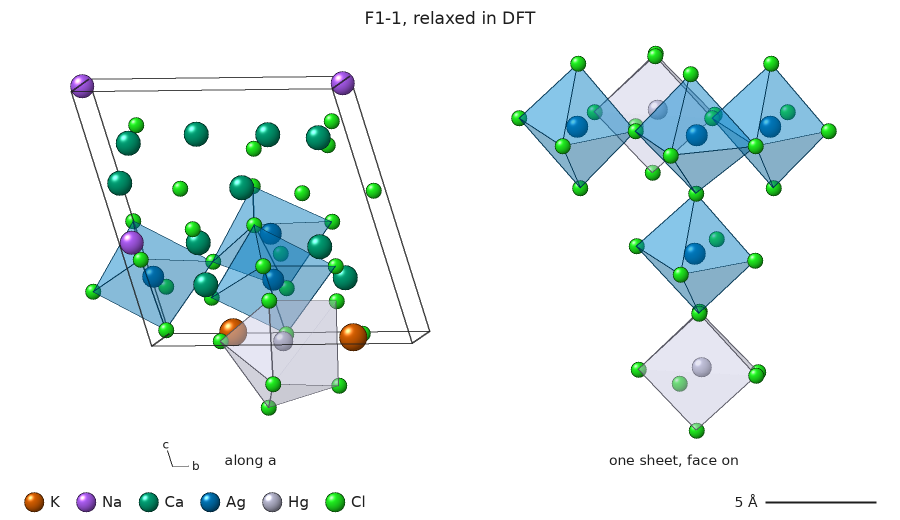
F1-1, relaxed in DFT, seen along a (left) and as one sheet, face on (right), with its conventional cell outlined. Polyhedra are drawn round Ag and Hg, and the bonds of K, Na and Ca are left out.

Volume 25.48 Å³/atom. Energy 0.0 meV/atom above DFT's lowest, where the learned potential had +1.2 above its own lowest of these.
On the final k-mesh, 4×3×3, the largest force is 0.034 eV/Å.
The gap is 0.53 eV, and the smallest direct one 1.38 eV.
The valence top lies at k = (0.500, 0.000, 0.333) in the calculated cell's axes in the up spin, and is 50% Hg s, 35% Cl p and 11% Ag d. Its inverse masses along x, y and z are 0.55, 0.09 and 0.03 per electron mass.
The conduction bottom lies at k = (0.000, 0.000, 0.000) in the calculated cell's axes in the down spin, and is 61% Hg s, 28% Cl p, 4% Cl s and 3% Ag d. Its inverse masses along x, y and z are 0.57, 0.19 and 0.20 per electron mass.
The net moment's size is 1.00 μB for the 46 atoms, with Cl 0.00 to 0.05 and Hg 0.32 in the atoms' spheres.
The relaxation and the bands in r²SCAN+rVV10 took 18553 s on 60 CPU cores (Intel(R) Xeon(R) Processor), not counting earlier runs of it.
The bands nearest the valence top, in eV from it, for the up spin:
Γ: -1.87 -1.71 -1.55 -1.21 -1.07 -0.94 -0.89 -0.10 3.31 4.08 4.09 4.20 4.32 4.42 4.44 4.45
X: -1.86 -1.72 -1.41 -1.22 -1.07 -0.93 -0.78 0.02 3.77 3.90 4.00 4.12 4.24 4.34 4.36 4.51
Y: -1.91 -1.71 -1.55 -1.20 -1.05 -0.90 -0.86 -0.08 3.41 4.02 4.12 4.16 4.34 4.36 4.42 4.50
Z: -1.87 -1.75 -1.45 -1.28 -1.07 -0.96 -0.82 -0.08 3.55 3.87 4.07 4.13 4.33 4.37 4.41 4.45
R_2: -1.88 -1.63 -1.49 -1.24 -0.98 -0.85 -0.79 0.02 3.68 3.81 4.01 4.17 4.24 4.40 4.49 4.51
T_2: -1.91 -1.73 -1.45 -1.26 -1.04 -0.94 -0.80 -0.07 3.56 3.91 4.07 4.15 4.33 4.37 4.44 4.46
U_2: -1.86 -1.63 -1.50 -1.26 -0.99 -0.87 -0.81 0.01 3.68 3.78 4.01 4.12 4.27 4.37 4.40 4.41
V_2: -1.88 -1.71 -1.40 -1.20 -1.04 -0.91 -0.76 0.03 3.81 3.93 4.04 4.07 4.22 4.38 4.43 4.51
0.2 of the way from Γ to X: -1.87 -1.71 -1.53 -1.21 -1.06 -0.94 -0.87 -0.09 3.34 4.07 4.09 4.20 4.33 4.39 4.45 4.46
0.4 of the way from Γ to X: -1.87 -1.71 -1.49 -1.21 -1.06 -0.95 -0.84 -0.06 3.42 4.04 4.08 4.20 4.30 4.37 4.45 4.47
0.6 of the way from Γ to X: -1.86 -1.71 -1.45 -1.21 -1.06 -0.94 -0.81 -0.02 3.54 4.01 4.05 4.19 4.25 4.37 4.41 4.50
0.8 of the way from Γ to X: -1.86 -1.72 -1.42 -1.22 -1.07 -0.94 -0.79 0.01 3.67 3.96 4.01 4.14 4.24 4.36 4.37 4.51
0.2 of the way from Y to Γ: -1.91 -1.71 -1.55 -1.20 -1.06 -0.91 -0.86 -0.08 3.40 4.02 4.12 4.16 4.33 4.37 4.42 4.50
0.4 of the way from Y to Γ: -1.90 -1.71 -1.55 -1.20 -1.06 -0.91 -0.87 -0.08 3.38 4.04 4.11 4.17 4.33 4.39 4.43 4.48
0.6 of the way from Y to Γ: -1.89 -1.71 -1.55 -1.21 -1.06 -0.92 -0.88 -0.09 3.35 4.05 4.11 4.18 4.32 4.42 4.43 4.46
0.8 of the way from Y to Γ: -1.88 -1.71 -1.55 -1.21 -1.07 -0.93 -0.88 -0.10 3.32 4.07 4.10 4.20 4.32 4.42 4.44 4.45
0.2 of the way from Γ to Z: -1.87 -1.72 -1.54 -1.22 -1.07 -0.94 -0.88 -0.10 3.33 4.07 4.09 4.18 4.33 4.41 4.44 4.45
0.4 of the way from Γ to Z: -1.87 -1.73 -1.51 -1.23 -1.07 -0.95 -0.86 -0.09 3.38 4.04 4.08 4.16 4.33 4.39 4.44 4.45
0.6 of the way from Γ to Z: -1.87 -1.74 -1.49 -1.25 -1.07 -0.96 -0.84 -0.09 3.44 3.98 4.08 4.14 4.34 4.38 4.42 4.45
0.8 of the way from Γ to Z: -1.87 -1.74 -1.46 -1.27 -1.07 -0.96 -0.83 -0.08 3.52 3.90 4.07 4.13 4.34 4.37 4.41 4.45
0.2 of the way from R_2 to Γ: -1.88 -1.66 -1.46 -1.24 -1.00 -0.87 -0.79 0.01 3.71 3.79 3.97 4.18 4.27 4.38 4.49 4.50
0.4 of the way from R_2 to Γ: -1.88 -1.71 -1.41 -1.24 -1.03 -0.92 -0.79 -0.02 3.65 3.84 4.00 4.23 4.28 4.35 4.47 4.49
0.6 of the way from R_2 to Γ: -1.88 -1.73 -1.43 -1.23 -1.06 -0.95 -0.82 -0.05 3.48 3.95 4.09 4.20 4.29 4.39 4.43 4.47
0.8 of the way from R_2 to Γ: -1.88 -1.73 -1.50 -1.21 -1.07 -0.95 -0.85 -0.08 3.36 4.04 4.12 4.19 4.34 4.38 4.43 4.46
0.2 of the way from Γ to T_2: -1.88 -1.71 -1.54 -1.21 -1.07 -0.94 -0.88 -0.10 3.33 4.07 4.09 4.19 4.32 4.41 4.44 4.46
0.4 of the way from Γ to T_2: -1.89 -1.72 -1.51 -1.22 -1.06 -0.94 -0.85 -0.09 3.39 4.04 4.08 4.17 4.33 4.39 4.45 4.46
0.6 of the way from Γ to T_2: -1.90 -1.73 -1.48 -1.23 -1.05 -0.94 -0.83 -0.08 3.46 3.99 4.08 4.16 4.33 4.38 4.44 4.46
0.8 of the way from Γ to T_2: -1.91 -1.73 -1.46 -1.25 -1.04 -0.94 -0.81 -0.08 3.53 3.94 4.07 4.15 4.33 4.37 4.44 4.46
0.2 of the way from U_2 to Γ: -1.86 -1.66 -1.46 -1.26 -1.01 -0.89 -0.81 0.00 3.70 3.76 3.98 4.14 4.30 4.34 4.41 4.43
0.4 of the way from U_2 to Γ: -1.87 -1.71 -1.41 -1.26 -1.04 -0.93 -0.81 -0.02 3.61 3.83 4.02 4.20 4.27 4.34 4.44 4.47
0.6 of the way from U_2 to Γ: -1.87 -1.74 -1.43 -1.23 -1.07 -0.96 -0.82 -0.06 3.46 3.95 4.11 4.19 4.29 4.39 4.44 4.47
0.8 of the way from U_2 to Γ: -1.87 -1.73 -1.50 -1.21 -1.07 -0.96 -0.85 -0.09 3.35 4.04 4.11 4.19 4.35 4.38 4.44 4.47
0.2 of the way from Γ to V_2: -1.87 -1.71 -1.53 -1.21 -1.06 -0.94 -0.86 -0.09 3.35 4.07 4.09 4.20 4.33 4.39 4.45 4.47
0.4 of the way from Γ to V_2: -1.88 -1.71 -1.49 -1.20 -1.05 -0.95 -0.83 -0.05 3.44 4.05 4.08 4.19 4.31 4.37 4.45 4.49
0.6 of the way from Γ to V_2: -1.88 -1.71 -1.45 -1.20 -1.05 -0.93 -0.79 -0.01 3.58 4.02 4.06 4.16 4.24 4.40 4.41 4.49
0.8 of the way from Γ to V_2: -1.88 -1.71 -1.42 -1.20 -1.04 -0.92 -0.77 0.01 3.72 3.98 4.04 4.10 4.22 4.39 4.43 4.49
The bands nearest the valence top, in eV from it, for the down spin:
Γ: -1.92 -1.87 -1.70 -1.52 -1.19 -1.06 -0.90 -0.86 0.55 3.34 4.08 4.10 4.21 4.33 4.42 4.45
X: -1.94 -1.85 -1.70 -1.39 -1.20 -1.03 -0.91 -0.76 0.67 3.78 3.93 4.01 4.12 4.25 4.36 4.37
Y: -1.98 -1.90 -1.70 -1.52 -1.18 -1.04 -0.87 -0.83 0.58 3.43 4.03 4.13 4.17 4.35 4.37 4.43
Z: -1.93 -1.86 -1.73 -1.43 -1.25 -1.05 -0.93 -0.81 0.58 3.57 3.88 4.08 4.14 4.34 4.37 4.41
R_2: -1.96 -1.87 -1.61 -1.46 -1.22 -0.97 -0.83 -0.76 0.67 3.69 3.81 4.04 4.17 4.25 4.41 4.51
T_2: -1.97 -1.90 -1.72 -1.43 -1.23 -1.03 -0.91 -0.79 0.58 3.57 3.93 4.08 4.16 4.34 4.37 4.44
U_2: -1.93 -1.85 -1.62 -1.46 -1.24 -0.98 -0.85 -0.78 0.66 3.69 3.79 4.04 4.13 4.28 4.37 4.41
V_2: -1.98 -1.87 -1.69 -1.39 -1.18 -1.00 -0.89 -0.74 0.67 3.82 3.96 4.06 4.07 4.23 4.39 4.43
0.2 of the way from Γ to X: -1.92 -1.87 -1.70 -1.50 -1.19 -1.05 -0.91 -0.84 0.56 3.36 4.07 4.10 4.21 4.34 4.40 4.45
0.4 of the way from Γ to X: -1.93 -1.86 -1.70 -1.47 -1.19 -1.04 -0.92 -0.82 0.59 3.44 4.05 4.09 4.21 4.32 4.37 4.46
0.6 of the way from Γ to X: -1.93 -1.86 -1.70 -1.43 -1.19 -1.03 -0.92 -0.79 0.63 3.55 4.02 4.06 4.20 4.26 4.38 4.42
0.8 of the way from Γ to X: -1.93 -1.85 -1.70 -1.40 -1.20 -1.03 -0.92 -0.77 0.66 3.69 3.98 4.02 4.15 4.25 4.37 4.38
0.2 of the way from Y to Γ: -1.97 -1.90 -1.70 -1.52 -1.18 -1.05 -0.88 -0.83 0.57 3.42 4.03 4.12 4.17 4.34 4.38 4.44
0.4 of the way from Y to Γ: -1.96 -1.89 -1.70 -1.52 -1.18 -1.05 -0.88 -0.84 0.57 3.40 4.04 4.12 4.18 4.33 4.40 4.44
0.6 of the way from Y to Γ: -1.94 -1.88 -1.70 -1.52 -1.19 -1.05 -0.89 -0.85 0.56 3.37 4.06 4.11 4.19 4.33 4.43 4.44
0.8 of the way from Y to Γ: -1.93 -1.87 -1.70 -1.52 -1.19 -1.06 -0.90 -0.85 0.56 3.35 4.07 4.10 4.20 4.33 4.43 4.45
0.2 of the way from Γ to Z: -1.92 -1.87 -1.70 -1.51 -1.20 -1.06 -0.91 -0.85 0.56 3.35 4.08 4.09 4.19 4.33 4.42 4.45
0.4 of the way from Γ to Z: -1.92 -1.87 -1.71 -1.49 -1.21 -1.06 -0.92 -0.83 0.56 3.40 4.05 4.09 4.17 4.34 4.40 4.44
0.6 of the way from Γ to Z: -1.92 -1.87 -1.72 -1.47 -1.22 -1.06 -0.93 -0.82 0.57 3.46 3.99 4.08 4.15 4.34 4.38 4.43
0.8 of the way from Γ to Z: -1.93 -1.86 -1.72 -1.44 -1.24 -1.06 -0.93 -0.81 0.57 3.53 3.92 4.08 4.14 4.34 4.37 4.42
0.2 of the way from R_2 to Γ: -1.96 -1.87 -1.64 -1.43 -1.22 -0.98 -0.85 -0.77 0.66 3.72 3.80 4.00 4.19 4.28 4.39 4.51
0.4 of the way from R_2 to Γ: -1.97 -1.87 -1.69 -1.39 -1.22 -1.01 -0.89 -0.78 0.63 3.66 3.85 4.01 4.23 4.29 4.37 4.48
0.6 of the way from R_2 to Γ: -1.95 -1.88 -1.72 -1.41 -1.21 -1.04 -0.92 -0.80 0.60 3.50 3.96 4.10 4.21 4.30 4.39 4.44
0.8 of the way from R_2 to Γ: -1.93 -1.87 -1.71 -1.48 -1.19 -1.05 -0.92 -0.83 0.57 3.38 4.05 4.12 4.20 4.34 4.39 4.44
0.2 of the way from Γ to T_2: -1.93 -1.87 -1.70 -1.51 -1.19 -1.06 -0.90 -0.85 0.56 3.35 4.08 4.09 4.20 4.33 4.42 4.45
0.4 of the way from Γ to T_2: -1.94 -1.89 -1.71 -1.49 -1.20 -1.05 -0.91 -0.83 0.56 3.41 4.05 4.09 4.18 4.33 4.40 4.46
0.6 of the way from Γ to T_2: -1.96 -1.90 -1.71 -1.46 -1.21 -1.04 -0.91 -0.81 0.57 3.48 4.00 4.08 4.17 4.33 4.38 4.45
0.8 of the way from Γ to T_2: -1.97 -1.90 -1.72 -1.44 -1.22 -1.03 -0.91 -0.79 0.58 3.54 3.95 4.08 4.16 4.34 4.37 4.44
0.2 of the way from U_2 to Γ: -1.94 -1.86 -1.65 -1.43 -1.24 -0.99 -0.87 -0.78 0.65 3.71 3.77 4.01 4.16 4.31 4.35 4.42
0.4 of the way from U_2 to Γ: -1.94 -1.86 -1.69 -1.39 -1.23 -1.02 -0.90 -0.79 0.63 3.63 3.84 4.04 4.22 4.27 4.36 4.45
0.6 of the way from U_2 to Γ: -1.94 -1.86 -1.72 -1.41 -1.21 -1.05 -0.93 -0.81 0.59 3.48 3.96 4.12 4.20 4.30 4.40 4.45
0.8 of the way from U_2 to Γ: -1.93 -1.87 -1.71 -1.48 -1.19 -1.06 -0.93 -0.83 0.56 3.38 4.05 4.12 4.20 4.35 4.39 4.45
0.2 of the way from Γ to V_2: -1.93 -1.87 -1.70 -1.50 -1.19 -1.05 -0.91 -0.84 0.57 3.37 4.07 4.09 4.20 4.34 4.41 4.46
0.4 of the way from Γ to V_2: -1.95 -1.87 -1.70 -1.47 -1.18 -1.03 -0.92 -0.81 0.60 3.46 4.05 4.08 4.20 4.33 4.38 4.46
0.6 of the way from Γ to V_2: -1.98 -1.87 -1.69 -1.43 -1.18 -1.02 -0.91 -0.78 0.63 3.59 4.03 4.06 4.18 4.26 4.40 4.42
0.8 of the way from Γ to V_2: -1.98 -1.87 -1.69 -1.40 -1.18 -1.01 -0.90 -0.75 0.66 3.73 3.99 4.05 4.12 4.23 4.39 4.43
The density of states per eV and atom, smeared by 0.1 eV, against the energy in eV from the valence top. An orbital's share counts only what lies in the atoms' spheres. Energies with no states are left out. Columns: total, Cl p, K d, Ca s, Ca d, Ag d, Hg d, up, down.
-6.2: 0.05 0.00 0.00 0.00 0.00 0.00 0.04 0.05 0.00
-6.0: 0.33 0.01 0.00 0.00 0.00 0.00 0.27 0.32 0.02
-5.8: 0.38 0.01 0.00 0.00 0.00 0.00 0.30 0.17 0.21
-5.6: 0.30 0.01 0.00 0.00 0.00 0.00 0.25 0.00 0.30
-5.4: 0.02 0.00 0.00 0.00 0.00 0.00 0.02 0.00 0.02
-5.2: 0.06 0.01 0.00 0.00 0.00 0.00 0.00 0.06 0.00
-5.0: 0.14 0.03 0.00 0.00 0.00 0.01 0.00 0.06 0.07
-4.8: 0.35 0.10 0.00 0.01 0.00 0.02 0.00 0.16 0.19
-4.6: 0.78 0.23 0.00 0.03 0.01 0.04 0.01 0.40 0.38
-4.4: 1.23 0.36 0.00 0.03 0.01 0.09 0.01 0.62 0.61
-4.2: 1.39 0.42 0.00 0.02 0.01 0.10 0.01 0.69 0.69
-4.0: 1.45 0.45 0.00 0.01 0.02 0.10 0.01 0.73 0.72
-3.8: 1.47 0.47 0.00 0.01 0.02 0.09 0.01 0.74 0.74
-3.6: 1.46 0.49 0.00 0.01 0.03 0.08 0.01 0.73 0.73
-3.4: 1.55 0.54 0.00 0.01 0.03 0.08 0.01 0.77 0.78
-3.2: 1.80 0.65 0.00 0.01 0.03 0.08 0.01 0.90 0.90
-3.0: 1.83 0.67 0.00 0.00 0.02 0.10 0.01 0.92 0.91
-2.8: 1.79 0.67 0.00 0.00 0.02 0.11 0.01 0.90 0.90
-2.6: 1.46 0.54 0.00 0.00 0.01 0.13 0.01 0.72 0.74
-2.4: 1.32 0.41 0.00 0.00 0.01 0.29 0.01 0.65 0.66
-2.2: 1.12 0.28 0.00 0.00 0.00 0.41 0.00 0.56 0.56
-2.0: 0.80 0.17 0.00 0.00 0.00 0.35 0.00 0.39 0.41
-1.8: 0.31 0.07 0.00 0.00 0.00 0.14 0.00 0.15 0.16
-1.6: 0.19 0.03 0.00 0.00 0.00 0.10 0.00 0.10 0.09
-1.4: 0.18 0.03 0.00 0.00 0.00 0.10 0.00 0.09 0.09
-1.2: 0.22 0.04 0.00 0.00 0.00 0.11 0.00 0.11 0.11
-1.0: 0.31 0.06 0.00 0.00 0.00 0.16 0.00 0.16 0.15
-0.8: 0.29 0.06 0.00 0.00 0.00 0.14 0.00 0.13 0.15
-0.6: 0.03 0.01 0.00 0.00 0.00 0.01 0.00 0.01 0.02
-0.2: 0.02 0.00 0.00 0.00 0.00 0.00 0.00 0.02 0.00
0.0: 0.08 0.01 0.00 0.00 0.00 0.00 0.00 0.08 0.00
0.2: 0.01 0.00 0.00 0.00 0.00 0.00 0.00 0.01 0.00
0.4: 0.01 0.00 0.00 0.00 0.00 0.00 0.00 0.00 0.01
0.6: 0.08 0.01 0.00 0.00 0.00 0.00 0.00 0.00 0.08
0.8: 0.02 0.00 0.00 0.00 0.00 0.00 0.00 0.00 0.02
3.2: 0.01 0.00 0.00 0.00 0.00 0.00 0.00 0.00 0.00
3.4: 0.04 0.00 0.00 0.00 0.00 0.00 0.00 0.02 0.02
3.6: 0.14 0.01 0.00 0.00 0.02 0.00 0.00 0.07 0.07
3.8: 0.14 0.01 0.00 0.00 0.03 0.00 0.00 0.07 0.07
4.0: 0.30 0.01 0.00 0.00 0.10 0.00 0.00 0.15 0.15
4.2: 0.42 0.02 0.00 0.00 0.14 0.00 0.00 0.21 0.21
4.4: 0.72 0.02 0.00 0.01 0.32 0.00 0.00 0.37 0.35
4.6: 1.05 0.03 0.00 0.01 0.51 0.00 0.00 0.52 0.53
4.8: 0.97 0.03 0.00 0.01 0.49 0.00 0.00 0.49 0.48
5.0: 1.09 0.03 0.00 0.01 0.56 0.00 0.00 0.55 0.54
5.2: 1.22 0.04 0.00 0.02 0.65 0.00 0.00 0.62 0.60
5.4: 1.16 0.04 0.00 0.01 0.63 0.00 0.00 0.58 0.58
5.6: 0.92 0.03 0.00 0.02 0.47 0.00 0.00 0.46 0.46
5.8: 1.00 0.03 0.00 0.02 0.49 0.00 0.00 0.50 0.49
6.0: 0.99 0.03 0.01 0.02 0.50 0.00 0.00 0.49 0.50
6.2: 0.83 0.03 0.01 0.02 0.40 0.00 0.00 0.41 0.42
6.4: 0.80 0.03 0.01 0.02 0.36 0.00 0.00 0.40 0.40
6.6: 0.73 0.03 0.01 0.02 0.31 0.00 0.00 0.36 0.37
6.8: 0.81 0.04 0.01 0.02 0.34 0.00 0.00 0.40 0.40
7.0: 0.78 0.05 0.02 0.03 0.24 0.00 0.00 0.39 0.39
7.2: 0.70 0.04 0.02 0.04 0.15 0.00 0.00 0.35 0.35
7.4: 0.65 0.04 0.03 0.05 0.11 0.00 0.00 0.32 0.33
7.6: 0.74 0.04 0.04 0.06 0.10 0.00 0.00 0.37 0.36
7.8: 0.71 0.04 0.05 0.06 0.08 0.00 0.00 0.35 0.36
8.0: 0.70 0.04 0.05 0.05 0.07 0.00 0.00 0.35 0.35
8.2: 0.74 0.04 0.07 0.04 0.07 0.00 0.00 0.37 0.37
8.4: 0.72 0.04 0.07 0.04 0.06 0.00 0.00 0.36 0.36
8.6: 0.74 0.04 0.06 0.04 0.05 0.00 0.00 0.37 0.37

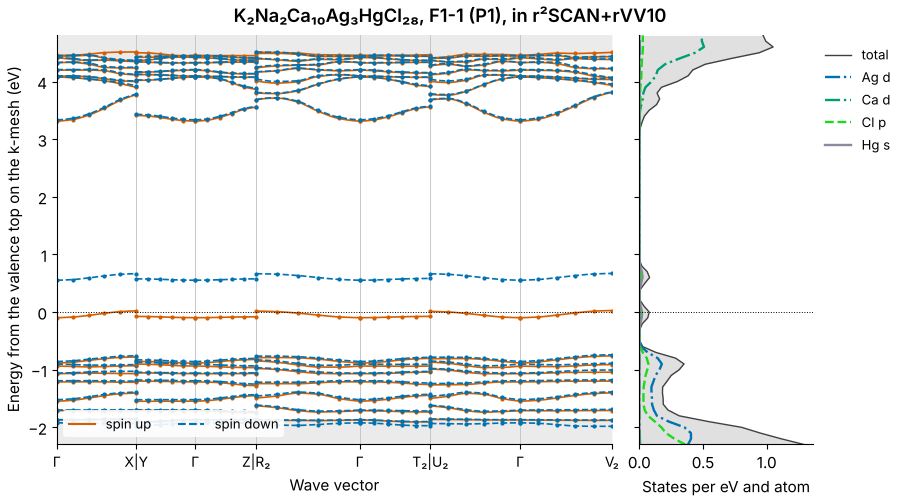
Bands and density of states of F1-1, in its cell of 46 atoms. The gap is 0.53 eV and indirect. The valence top lies at k = (0.50, 0.00, 0.33) in the calculated cell's axes with most weight on Hg s, and the conduction bottom at Γ with most on Hg s. Dots are calculated levels and lines join them in order of energy; only 16 bands round the valence top were kept for each spin, and any others lie in the grey areas.

F1-1367, an ordering of polymorph F1, has 46 atoms in the cell that was calculated.
Relaxed:
P1; a 8.670, b 11.817, c 12.373, α 67.0, β 88.4, γ 80.9
K 0.671 0.305 0.573
K 0.304 0.771 0.985
Na 0.519 0.347 0.205
Na 0.730 0.794 0.772
Ca 0.898 0.567 0.591
Ca 0.806 0.244 0.991
Ca 0.476 0.552 0.769
Ca 0.688 0.977 0.354
Ca 0.052 0.520 0.975
Ca 0.761 0.595 0.213
Ca 0.242 0.270 0.793
Ca 0.379 0.058 0.589
Ca 0.202 0.488 0.359
Ca 0.245 0.100 0.221
Ag 0.140 0.823 0.586
Ag 0.026 0.852 0.212
Ag 0.959 0.022 0.765
Hg 0.575 0.981 0.981
Cl 0.487 0.528 0.288
Cl 0.372 0.502 0.991
Cl 0.548 0.150 0.140
Cl 0.787 0.531 0.831
Cl 0.123 0.269 0.000
Cl 0.830 0.813 0.559
Cl 0.648 0.035 0.728
Cl 0.743 0.799 0.265
Cl 0.069 0.060 0.556
Cl 0.133 0.677 0.438
Cl 0.909 0.454 0.427
Cl 0.542 0.299 0.835
Cl 0.815 0.405 0.127
Cl 0.418 0.796 0.720
Cl 0.938 0.078 0.241
Cl 0.892 0.019 0.980
Cl 0.058 0.630 0.142
Cl 0.265 0.038 0.815
Cl 0.657 0.735 0.996
Cl 0.314 0.309 0.569
Cl 0.173 0.524 0.737
Cl 0.222 0.303 0.275
Cl 0.589 0.576 0.561
Cl 0.604 0.163 0.426
Cl 0.390 0.939 0.424
Cl 0.034 0.763 0.830
Cl 0.296 0.911 0.148
Cl 0.933 0.305 0.738
K has 7 Cl at 3.00–3.37 Å; Na has 6 Cl at 2.66–2.86 Å; Ca has 6 to 8 Cl at 2.63–3.17 Å; Ag has 5 or 6 Cl at 2.56–3.05 Å; Hg has 6 Cl at 2.81–3.28 Å.
By those neighbours, no two K share an anion; no two Na share an anion; the Ca polyhedra share corners, edges and faces with one another and form a three-dimensional network; the Ag polyhedra share corners and edges with one another and form chains; no two Hg share an anion. All the bonds between cations and anions together form a three-dimensional network.
Volume 25.02 Å³/atom. Energy +13.9 meV/atom above DFT's lowest, where the learned potential had +16.4 above its own lowest of these.
On the final k-mesh, 4×3×3, the largest force is 0.038 eV/Å.
The gap is 0.51 eV, and the smallest direct one 1.32 eV.
The valence top lies at k = (0.500, 0.000, 0.333) in the calculated cell's axes in the up spin, and is 48% Hg s, 37% Cl p and 10% Ag d. Its inverse masses along x, y and z are 0.60, 0.09 and 0.10 per electron mass.
The conduction bottom lies at k = (0.000, 0.000, 0.000) in the calculated cell's axes in the down spin, and is 60% Hg s, 29% Cl p and 4% Cl s. Its inverse masses along x, y and z are 0.61, 0.37 and 0.39 per electron mass.
The net moment's size is 1.00 μB for the 46 atoms, with Cl 0.00 to 0.05 and Hg 0.31 in the atoms' spheres.
The relaxation and the bands in r²SCAN+rVV10 took 16610 s on 60 CPU cores (Intel(R) Xeon(R) Processor), not counting earlier runs of it.

F1-311, an ordering of polymorph F1, has 46 atoms in the cell that was calculated.
Relaxed:
P1; a 8.762, b 11.937, c 12.119, α 106.4, β 94.9, γ 100.3
K 0.190 0.250 0.008
K 0.427 0.999 0.008
Na 0.258 0.019 0.622
Na 0.773 0.519 0.615
Ca 0.892 0.754 0.380
Ca 0.178 0.530 0.386
Ca 0.463 0.380 0.799
Ca 0.937 0.503 0.986
Ca 0.241 0.637 0.785
Ca 0.795 0.268 0.230
Ca 0.393 0.258 0.381
Ca 0.656 0.011 0.385
Ca 0.954 0.876 0.805
Ca 0.725 0.131 0.790
Ag 0.518 0.517 0.217
Ag 0.028 0.974 0.220
Ag 0.281 0.768 0.226
Hg 0.674 0.756 0.008
Cl 0.523 0.586 0.746
Cl 0.622 0.503 0.020
Cl 0.440 0.172 0.851
Cl 0.205 0.515 0.159
Cl 0.854 0.277 0.016
Cl 0.205 0.769 0.436
Cl 0.359 0.016 0.294
Cl 0.245 0.852 0.754
Cl 0.965 0.995 0.429
Cl 0.823 0.743 0.586
Cl 0.079 0.501 0.579
Cl 0.489 0.266 0.171
Cl 0.181 0.433 0.859
Cl 0.600 0.766 0.294
Cl 0.011 0.086 0.753
Cl 0.085 0.000 0.027
Cl 0.947 0.658 0.850
Cl 0.732 0.029 0.175
Cl 0.358 0.745 0.017
Cl 0.705 0.260 0.441
Cl 0.860 0.510 0.309
Cl 0.762 0.356 0.761
Cl 0.474 0.501 0.429
Cl 0.322 0.245 0.585
Cl 0.563 0.004 0.583
Cl 0.963 0.727 0.155
Cl 0.678 0.931 0.857
Cl 0.105 0.279 0.292
K has 8 Cl at 3.02–3.52 Å; Na has 7 Cl at 2.76–3.24 Å; Ca has 6 or 7 Cl at 2.62–2.97 Å; Ag has 5 or 6 Cl at 2.52–2.87 Å; Hg has 6 Cl at 2.77–3.26 Å (uncounted ones from 3.36).
By those neighbours, the K polyhedra share faces with one another and form isolated groups; no two Na share an anion; the Ca polyhedra share corners and edges with one another and form a three-dimensional network; the Ag polyhedra share edges with one another and form isolated groups; no two Hg share an anion. All the bonds between cations and anions together form a three-dimensional network.
Volume 25.73 Å³/atom. Energy +7.4 meV/atom above DFT's lowest, where the learned potential had +6.6 above its own lowest of these.
On the final k-mesh, 4×3×3, the largest force is 0.038 eV/Å.
The gap is 0.55 eV, and the smallest direct one 1.41 eV.
The valence top lies at k = (0.500, 0.333, 0.000) in the calculated cell's axes in the up spin, and is 50% Hg s, 36% Cl p and 9% Ag d. Its inverse masses along x, y and z are 0.67, 0.02 and 0.03 per electron mass.
The conduction bottom lies at k = (0.000, 0.000, 0.000) in the calculated cell's axes in the down spin, and is 62% Hg s, 28% Cl p and 4% Cl s. Its inverse masses along x, y and z are 0.73, 0.26 and 0.17 per electron mass.
The net moment's size is 1.00 μB for the 46 atoms, with Cl 0.00 to 0.06 and Hg 0.32 in the atoms' spheres.
The relaxation and the bands in r²SCAN+rVV10 took 22930 s on 60 CPU cores (Intel(R) Xeon(R) Processor), not counting earlier runs of it.

F1-6, an ordered state, has 46 atoms in the cell that was calculated.
Its relaxation, from the learned potential's structure, with the volume in Å³/atom, the pressure in GPa, the largest force in eV/Å and the energy in meV/atom above the last step's:
26.133 +0.06 0.169 +0.43
25.613 +0.60 0.196 +0.90
25.996 +0.07 0.039 0.00
Relaxed:
P1; a 8.767, b 11.931, c 12.231, α 106.0, β 95.4, γ 100.4
K 0.254 0.015 0.591
K 0.753 0.513 0.594
Na 0.779 0.272 0.224
Na 0.301 0.761 0.228
Ca 0.899 0.753 0.375
Ca 0.157 0.512 0.381
Ca 0.463 0.382 0.814
Ca 0.947 0.500 0.989
Ca 0.241 0.643 0.792
Ca 0.381 0.244 0.371
Ca 0.661 0.015 0.379
Ca 0.961 0.886 0.811
Ca 0.430 0.008 0.989
Ca 0.746 0.142 0.791
Ag 0.157 0.250 0.078
Ag 0.524 0.506 0.218
Ag 0.919 0.924 0.153
Hg 0.673 0.747 0.006
Cl 0.530 0.600 0.773
Cl 0.634 0.505 0.029
Cl 0.457 0.167 0.856
Cl 0.211 0.509 0.160
Cl 0.876 0.276 0.017
Cl 0.206 0.751 0.434
Cl 0.351 0.005 0.312
Cl 0.260 0.865 0.771
Cl 0.964 0.990 0.393
Cl 0.847 0.773 0.590
Cl 0.098 0.507 0.587
Cl 0.451 0.242 0.150
Cl 0.190 0.445 0.869
Cl 0.607 0.765 0.287
Cl 0.030 0.098 0.769
Cl 0.117 0.006 0.031
Cl 0.954 0.668 0.857
Cl 0.689 0.033 0.159
Cl 0.366 0.780 0.017
Cl 0.693 0.254 0.428
Cl 0.846 0.511 0.316
Cl 0.764 0.365 0.772
Cl 0.459 0.490 0.417
Cl 0.349 0.275 0.592
Cl 0.603 0.008 0.584
Cl 0.990 0.722 0.158
Cl 0.682 0.943 0.866
Cl 0.087 0.266 0.299
K has 8 Cl at 3.04–3.57 Å; Na has 6 Cl at 2.69–2.86 Å; Ca has 6 or 7 Cl at 2.63–2.94 Å; Ag has 4 to 6 Cl at 2.58–2.96 Å; Hg has 6 Cl at 2.80–3.32 Å (uncounted ones from 3.38).
By those neighbours, no two K share an anion; no two Na share an anion; the Ca polyhedra share corners and edges with one another and form a three-dimensional network; the Ag polyhedra share corners and edges with one another and form isolated groups; no two Hg share an anion. All the bonds between cations and anions together form a three-dimensional network.

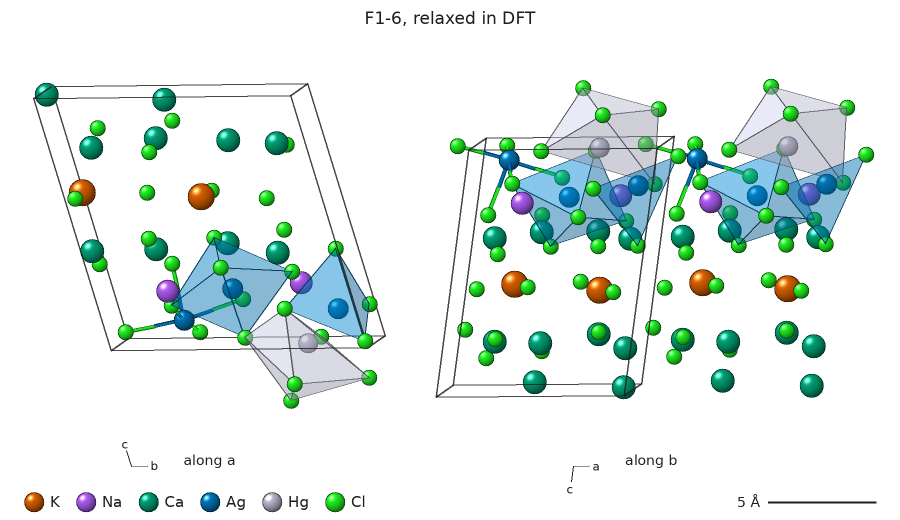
F1-6, relaxed in DFT, seen along a (left) and along b (right), with its conventional cell outlined. Polyhedra are drawn round Ag and Hg where four to nine neighbours enclose it, and the bonds of K, Na and Ca are left out.

Volume 26.00 Å³/atom. Energy +1.9 meV/atom above DFT's lowest, where the learned potential had +1.6 above its own lowest of these.
On the final k-mesh, 3×2×2, the largest force is 0.046 eV/Å.
The gap is 0.49 eV, and the smallest direct one 1.32 eV.
The valence top lies at k = (0.333, 0.500, 0.000) in the calculated cell's axes in the up spin, and is 44% Hg s, 33% Cl p and 18% Ag d. Its inverse masses along x, y and z are 0.07, 0.07 and 0.02 per electron mass.
The conduction bottom lies at k = (0.000, 0.000, 0.000) in the calculated cell's axes in the down spin, and is 49% Hg s, 28% Cl p, 15% Ag d and 3% Cl s. Its inverse masses along x, y and z are 0.37, 0.32 and 0.16 per electron mass.
The net moment's size is 1.00 μB for the 46 atoms, with Ag 0.00 to 0.09 and Hg 0.28 in the atoms' spheres.
The relaxation and the bands in r²SCAN+rVV10 took 12502 s on 16 CPU cores (Intel(R) Xeon(R) Processor).
The density of states per eV and atom, smeared by 0.1 eV, against the energy in eV from the valence top. An orbital's share counts only what lies in the atoms' spheres. Energies with no states are left out. Columns: total, Cl p, Ca d, Ag d, Hg d, up, down.
-6.4: 0.03 0.00 0.00 0.00 0.02 0.03 0.00
-6.2: 0.22 0.00 0.00 0.00 0.17 0.20 0.01
-6.0: 0.46 0.01 0.00 0.00 0.37 0.28 0.18
-5.8: 0.32 0.01 0.00 0.00 0.26 0.04 0.28
-5.6: 0.07 0.00 0.00 0.00 0.06 0.00 0.07
-5.2: 0.04 0.01 0.00 0.00 0.00 0.04 0.00
-5.0: 0.11 0.02 0.00 0.00 0.00 0.07 0.04
-4.8: 0.23 0.06 0.00 0.03 0.00 0.11 0.12
-4.6: 0.48 0.12 0.00 0.06 0.00 0.23 0.25
-4.4: 0.49 0.13 0.00 0.07 0.00 0.24 0.25
-4.2: 0.93 0.26 0.01 0.09 0.01 0.47 0.46
-4.0: 1.22 0.36 0.01 0.10 0.01 0.61 0.61
-3.8: 1.16 0.34 0.01 0.11 0.01 0.58 0.58
-3.6: 1.23 0.38 0.01 0.11 0.01 0.61 0.62
-3.4: 1.31 0.42 0.02 0.10 0.00 0.65 0.65
-3.2: 1.41 0.47 0.02 0.10 0.01 0.71 0.70
-3.0: 1.79 0.62 0.03 0.11 0.01 0.90 0.89
-2.8: 1.82 0.64 0.03 0.11 0.01 0.92 0.91
-2.6: 1.77 0.63 0.03 0.14 0.01 0.89 0.88
-2.4: 1.80 0.63 0.02 0.19 0.01 0.90 0.90
-2.2: 1.78 0.59 0.01 0.29 0.01 0.89 0.89
-2.0: 1.55 0.45 0.01 0.42 0.01 0.77 0.78
-1.8: 1.08 0.34 0.00 0.24 0.00 0.52 0.56
-1.6: 0.28 0.10 0.00 0.04 0.00 0.14 0.14
-1.4: 0.31 0.06 0.00 0.15 0.00 0.16 0.16
-1.2: 0.28 0.06 0.00 0.14 0.00 0.13 0.15
-1.0: 0.08 0.02 0.00 0.04 0.00 0.04 0.04
-0.8: 0.34 0.07 0.00 0.17 0.00 0.17 0.17
-0.6: 0.04 0.01 0.00 0.02 0.00 0.02 0.02
-0.2: 0.02 0.00 0.00 0.00 0.00 0.02 0.00
0.0: 0.08 0.02 0.00 0.01 0.00 0.08 0.00
0.2: 0.01 0.00 0.00 0.00 0.00 0.01 0.00
0.4: 0.03 0.01 0.00 0.00 0.00 0.00 0.03
0.6: 0.07 0.01 0.00 0.01 0.00 0.00 0.07
3.4: 0.03 0.00 0.00 0.00 0.00 0.02 0.01
3.6: 0.15 0.01 0.01 0.00 0.00 0.08 0.07
3.8: 0.11 0.01 0.01 0.00 0.00 0.06 0.06
4.0: 0.17 0.01 0.02 0.00 0.00 0.08 0.09
4.2: 0.22 0.01 0.04 0.00 0.00 0.11 0.11
4.4: 0.24 0.01 0.10 0.00 0.00 0.12 0.12
4.6: 0.51 0.01 0.23 0.00 0.00 0.26 0.24
4.8: 0.77 0.02 0.37 0.00 0.00 0.39 0.39
5.0: 0.90 0.02 0.44 0.00 0.00 0.45 0.45
5.2: 0.85 0.02 0.42 0.00 0.00 0.43 0.42
5.4: 1.05 0.03 0.54 0.00 0.00 0.53 0.52
5.6: 1.29 0.04 0.69 0.00 0.00 0.65 0.64
5.8: 1.29 0.04 0.70 0.00 0.00 0.65 0.65
6.0: 1.00 0.03 0.52 0.00 0.00 0.49 0.50
6.2: 0.81 0.03 0.39 0.00 0.00 0.40 0.41
6.4: 0.65 0.02 0.30 0.00 0.00 0.32 0.33

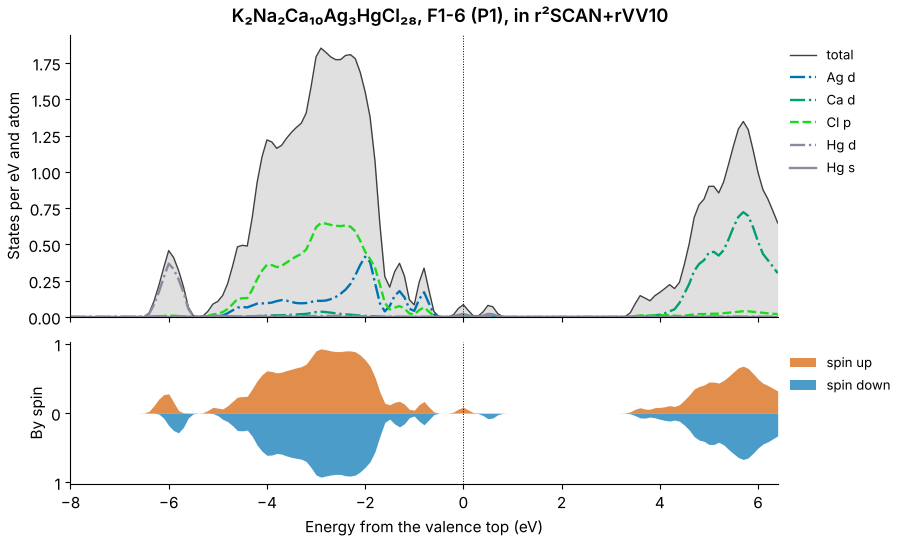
Density of states of F1-6, smeared by 0.1 eV. The gap on the k-mesh is 0.49 eV. The valence top has most weight on Hg s, and the conduction bottom on Hg s. No bands along a path were calculated for this cell of 46 atoms.

F1-816, an ordering of polymorph F1, has 46 atoms in the cell that was calculated.
Relaxed:
P1; a 8.768, b 11.810, c 12.252, α 107.1, β 94.0, γ 99.8
K 0.692 0.755 0.013
K 0.433 0.012 0.008
Na 0.885 0.766 0.388
Na 0.790 0.266 0.220
Ca 0.142 0.522 0.392
Ca 0.467 0.378 0.799
Ca 0.545 0.515 0.229
Ca 0.257 0.008 0.609
Ca 0.232 0.630 0.793
Ca 0.408 0.268 0.389
Ca 0.948 0.861 0.794
Ca 0.025 0.015 0.236
Ca 0.729 0.124 0.778
Ca 0.293 0.770 0.230
Ag 0.912 0.471 0.947
Ag 0.705 0.060 0.416
Ag 0.773 0.509 0.612
Hg 0.165 0.245 0.999
Cl 0.519 0.587 0.752
Cl 0.622 0.493 0.015
Cl 0.434 0.157 0.832
Cl 0.235 0.524 0.181
Cl 0.857 0.264 0.003
Cl 0.207 0.770 0.442
Cl 0.337 0.019 0.292
Cl 0.245 0.847 0.747
Cl 0.990 0.008 0.452
Cl 0.822 0.722 0.584
Cl 0.081 0.489 0.589
Cl 0.477 0.271 0.173
Cl 0.188 0.426 0.865
Cl 0.594 0.758 0.283
Cl 0.019 0.074 0.744
Cl 0.079 0.000 0.018
Cl 0.944 0.659 0.861
Cl 0.725 0.022 0.190
Cl 0.347 0.756 0.015
Cl 0.712 0.290 0.440
Cl 0.850 0.515 0.295
Cl 0.749 0.338 0.734
Cl 0.448 0.510 0.436
Cl 0.321 0.238 0.586
Cl 0.561 0.996 0.570
Cl 0.988 0.772 0.177
Cl 0.682 0.929 0.855
Cl 0.104 0.266 0.299
K has 8 Cl at 3.02–3.62 Å; Na has 6 Cl at 2.68–2.85 Å; Ca has 6 or 7 Cl at 2.63–2.93 Å; Ag has 4 or 5 Cl at 2.55–3.01 Å; Hg has 5 Cl at 2.75–3.25 Å (uncounted ones from 3.32).
By those neighbours, the K polyhedra share faces with one another and form isolated groups; the Na polyhedra share corners with one another and form isolated groups; the Ca polyhedra share corners and edges with one another and form a three-dimensional network; the Ag polyhedra share corners with one another and form isolated groups; no two Hg share an anion. All the bonds between cations and anions together form a three-dimensional network.
Volume 25.77 Å³/atom. Energy +12.4 meV/atom above DFT's lowest, where the learned potential had +11.2 above its own lowest of these.
On the final k-mesh, 4×3×3, the largest force is 0.036 eV/Å.
The gap is 0.70 eV, and the smallest direct one 1.37 eV.
The valence top lies at k = (0.500, 0.333, 0.333) in the calculated cell's axes in the up spin, and is 57% Hg s and 36% Cl p. Its inverse masses along x, y and z are 0.07, 0.01 and 0.02 per electron mass.
The conduction bottom lies at k = (0.000, 0.000, 0.000) in the calculated cell's axes in the down spin, and is 63% Hg s, 29% Cl p and 4% Cl s. Its inverse masses along x, y and z are 0.27, 0.25 and 0.21 per electron mass.
The net moment's size is 1.00 μB for the 46 atoms, with Hg 0.32 and Cl 0.00 to 0.06 in the atoms' spheres.
The relaxation and the bands in r²SCAN+rVV10 took 26094 s on 60 CPU cores (Intel(R) Xeon(R) Processor), not counting earlier runs of it.

F1-SQS, a special quasirandom structure of polymorph F1, has 46 atoms in the cell that was calculated.
Relaxed:
P1; a 8.798, b 11.810, c 12.029, α 106.3, β 96.1, γ 99.0
K 0.509 0.521 0.228
K 0.445 0.007 0.008
Na 0.929 0.481 0.963
Na 0.274 0.757 0.223
Ca 0.901 0.756 0.379
Ca 0.481 0.381 0.797
Ca 0.165 0.251 0.997
Ca 0.259 0.020 0.622
Ca 0.236 0.635 0.798
Ca 0.378 0.251 0.369
Ca 0.666 0.022 0.394
Ca 0.961 0.888 0.806
Ca 0.695 0.753 0.003
Ca 0.771 0.505 0.581
Ag 0.783 0.265 0.210
Ag 0.041 0.013 0.237
Ag 0.725 0.137 0.790
Hg 0.168 0.525 0.387
Cl 0.529 0.601 0.763
Cl 0.644 0.520 0.012
Cl 0.412 0.175 0.853
Cl 0.172 0.497 0.139
Cl 0.852 0.257 0.002
Cl 0.211 0.797 0.447
Cl 0.360 0.009 0.295
Cl 0.248 0.853 0.753
Cl 0.970 0.004 0.455
Cl 0.825 0.746 0.589
Cl 0.074 0.491 0.595
Cl 0.440 0.260 0.153
Cl 0.197 0.419 0.857
Cl 0.605 0.781 0.309
Cl 0.025 0.098 0.757
Cl 0.104 0.023 0.022
Cl 0.942 0.673 0.858
Cl 0.731 0.000 0.172
Cl 0.385 0.749 0.020
Cl 0.698 0.260 0.421
Cl 0.830 0.513 0.337
Cl 0.759 0.360 0.730
Cl 0.480 0.487 0.467
Cl 0.321 0.239 0.582
Cl 0.564 0.009 0.596
Cl 0.962 0.763 0.162
Cl 0.686 0.906 0.869
Cl 0.085 0.253 0.284
K has 6 or 8 Cl at 2.90–3.60 Å; Na has 6 Cl at 2.70–2.93 Å; Ca has 6 or 7 Cl at 2.63–3.06 Å; Ag has 5 or 6 Cl at 2.53–3.00 Å; Hg has 6 Cl at 2.82–3.04 Å.
By those neighbours, the K polyhedra share corners with one another and form isolated groups; the Na polyhedra share corners with one another and form isolated groups; the Ca polyhedra share corners and edges with one another and form a three-dimensional network; the Ag polyhedra share corners and edges with one another and form isolated groups; no two Hg share an anion. All the bonds between cations and anions together form a three-dimensional network.
Volume 25.43 Å³/atom. Energy +21.5 meV/atom above DFT's lowest, where the learned potential had +22.6 above its own lowest of these.
On the final k-mesh, 4×3×3, the largest force is 0.026 eV/Å.
The gap is 0.51 eV, and the smallest direct one 1.71 eV.
The valence top lies at k = (0.500, 0.000, 0.333) in the calculated cell's axes in the up spin, and is 53% Hg s and 38% Cl p. Its inverse masses along x, y and z are 0.52, 0.09 and 0.12 per electron mass.
The conduction bottom lies at k = (0.000, 0.000, 0.000) in the calculated cell's axes in the down spin, and is 58% Hg s, 29% Cl p and 5% Cl s. Its inverse masses along x, y and z are 0.68, 0.21 and 0.40 per electron mass.
The net moment's size is 1.00 μB for the 46 atoms, with Cl 0.00 to 0.06 and Hg 0.31 in the atoms' spheres.
The relaxation and the bands in r²SCAN+rVV10 took 11532 s on 16 CPU cores (Intel(R) Xeon(R) Processor @ 2.80GHz), not counting earlier runs of it.

F2-1, one ordering of polymorph F2, has 46 atoms in the cell that was calculated.
Its relaxation, from the learned potential's structure, with the volume in Å³/atom, the pressure in GPa, the largest force in eV/Å and the energy in meV/atom above the last step's:
26.559 +0.06 0.315 +0.59
26.031 +0.66 0.343 +1.37
26.491 +0.05 0.046 +0.06
26.506 +0.03 0.033 0.00
Relaxed:
P1; a 6.399, b 7.502, c 25.527, α 95.6, β 91.2, γ 90.1
K 0.469 0.360 0.463
K 0.156 0.848 0.456
Na 0.596 0.732 0.362
Na 0.040 0.230 0.359
Ca 0.024 0.154 0.867
Ca 0.525 0.653 0.866
Ca 0.548 0.745 0.134
Ca 0.044 0.243 0.134
Ca 0.558 0.102 0.272
Ca 0.056 0.601 0.270
Ca 0.513 0.923 0.731
Ca 0.007 0.414 0.731
Ca 0.535 0.013 0.000
Ca 0.036 0.514 0.001
Ag 0.465 0.508 0.617
Ag 0.020 0.286 0.562
Ag 0.101 0.912 0.613
Hg 0.765 0.985 0.547
Cl 0.198 0.599 0.550
Cl 0.367 0.093 0.547
Cl 0.938 0.233 0.458
Cl 0.677 0.733 0.464
Cl 0.289 0.485 0.089
Cl 0.297 0.985 0.089
Cl 0.771 0.928 0.914
Cl 0.787 0.429 0.914
Cl 0.402 0.059 0.368
Cl 0.234 0.555 0.366
Cl 0.778 0.335 0.640
Cl 0.716 0.816 0.641
Cl 0.757 0.044 0.178
Cl 0.842 0.543 0.177
Cl 0.250 0.406 0.821
Cl 0.293 0.909 0.822
Cl 0.267 0.235 0.956
Cl 0.298 0.733 0.955
Cl 0.780 0.769 0.048
Cl 0.799 0.269 0.047
Cl 0.231 0.280 0.233
Cl 0.376 0.782 0.233
Cl 0.744 0.666 0.777
Cl 0.781 0.170 0.779
Cl 0.226 0.674 0.691
Cl 0.266 0.159 0.685
Cl 0.883 0.912 0.311
Cl 0.739 0.414 0.311
K has 7 Cl at 3.07–3.52 Å; Na has 5 Cl at 2.63–2.77 Å; Ca has 6 Cl at 2.69–2.78 Å; Ag has 4 or 5 Cl at 2.48–2.89 Å; Hg has 3 Cl at 2.68–2.86 Å.
By those neighbours, the K polyhedra share corners and faces with one another and form sheets; the Na polyhedra share corners with one another and form sheets; the Ca polyhedra share corners and edges with one another and form sheets; the Ag polyhedra share corners and edges with one another and form sheets; no two Hg share an anion. All the bonds between cations and anions together form a three-dimensional network.

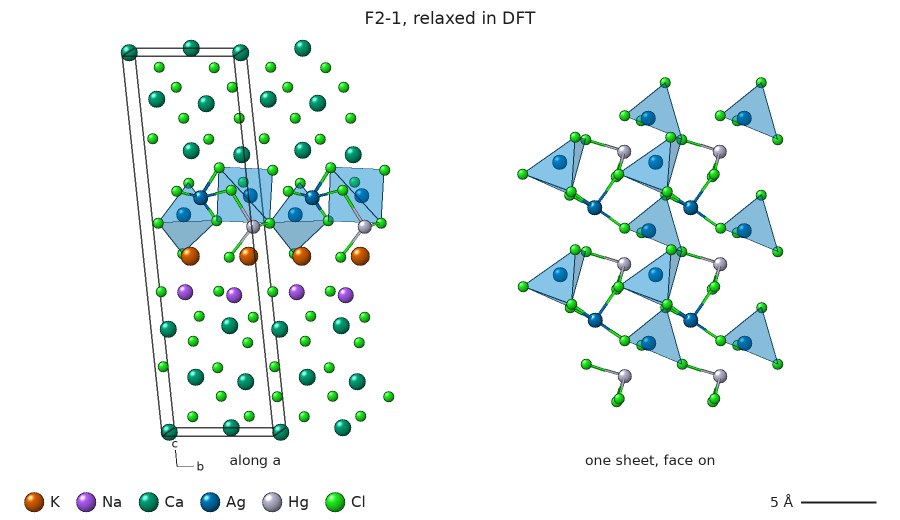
F2-1, relaxed in DFT, seen along a (left) and as one sheet, face on (right), with its conventional cell outlined. Polyhedra are drawn round Ag where four to nine neighbours enclose it, and the bonds of K, Na and Ca are left out.

Volume 26.51 Å³/atom. Energy +3.9 meV/atom above DFT's lowest, where the learned potential had +2.2 above its own lowest of these.
On the final k-mesh, 5×5×2, the largest force is 0.028 eV/Å.
It is a metal, with 0.060 states per eV and atom at the Fermi level (0.030 up and 0.030 down), whose weight in the atoms' spheres is 31% Hg s, 31% Cl p and 28% Ag d.
The net moment's size is 0.00 μB for the 46 atoms.
The relaxation and the bands in r²SCAN+rVV10 took 29131 s on 16 CPU cores (Intel(R) Xeon(R) Processor @ 2.80GHz).
The density of states per eV and atom, smeared by 0.1 eV, against the energy in eV from the Fermi level. An orbital's share counts only what lies in the atoms' spheres. Energies with no states are left out. Columns: total, Cl p, Ca d, Ag d, Hg d, up, down.
-7.0: 0.04 0.00 0.00 0.00 0.03 0.02 0.02
-6.8: 0.22 0.01 0.00 0.01 0.16 0.11 0.11
-6.6: 0.44 0.01 0.00 0.01 0.35 0.22 0.22
-6.4: 0.36 0.01 0.00 0.01 0.29 0.18 0.18
-6.2: 0.03 0.00 0.00 0.00 0.03 0.02 0.02
-5.8: 0.01 0.00 0.00 0.00 0.00 0.01 0.01
-5.6: 0.12 0.02 0.00 0.01 0.01 0.06 0.06
-5.4: 0.09 0.02 0.00 0.01 0.00 0.04 0.04
-5.2: 0.20 0.05 0.00 0.02 0.00 0.10 0.10
-5.0: 0.52 0.15 0.00 0.03 0.00 0.26 0.26
-4.8: 0.90 0.27 0.01 0.06 0.01 0.45 0.45
-4.6: 1.21 0.36 0.01 0.09 0.01 0.61 0.61
-4.4: 1.43 0.43 0.02 0.12 0.01 0.71 0.71
-4.2: 1.47 0.45 0.02 0.14 0.01 0.74 0.74
-4.0: 1.66 0.53 0.03 0.14 0.01 0.83 0.83
-3.8: 1.75 0.59 0.03 0.13 0.01 0.87 0.87
-3.6: 1.85 0.64 0.03 0.13 0.01 0.92 0.92
-3.4: 1.83 0.64 0.02 0.15 0.01 0.91 0.91
-3.2: 1.66 0.58 0.01 0.17 0.01 0.83 0.83
-3.0: 1.50 0.52 0.01 0.18 0.01 0.75 0.75
-2.8: 1.56 0.55 0.01 0.19 0.01 0.78 0.78
-2.6: 1.18 0.38 0.00 0.23 0.01 0.59 0.59
-2.4: 0.72 0.20 0.00 0.22 0.00 0.36 0.36
-2.2: 0.54 0.13 0.00 0.19 0.01 0.27 0.27
-2.0: 0.34 0.08 0.00 0.13 0.00 0.17 0.17
-1.8: 0.27 0.06 0.00 0.11 0.00 0.14 0.14
-1.6: 0.29 0.07 0.00 0.13 0.00 0.15 0.15
-1.4: 0.21 0.05 0.00 0.10 0.00 0.11 0.11
-1.2: 0.17 0.04 0.00 0.08 0.00 0.09 0.09
-1.0: 0.03 0.01 0.00 0.02 0.00 0.02 0.02
-0.4: 0.01 0.00 0.00 0.00 0.00 0.00 0.00
-0.2: 0.06 0.01 0.00 0.01 0.00 0.03 0.03
0.0: 0.06 0.01 0.00 0.01 0.00 0.03 0.03
0.2: 0.05 0.01 0.00 0.01 0.00 0.03 0.03
0.4: 0.03 0.01 0.00 0.01 0.00 0.02 0.02
2.8: 0.04 0.00 0.00 0.00 0.00 0.02 0.02
3.0: 0.11 0.01 0.00 0.00 0.00 0.06 0.06
3.2: 0.06 0.01 0.00 0.00 0.00 0.03 0.03
3.4: 0.04 0.00 0.00 0.00 0.00 0.02 0.02
3.6: 0.17 0.01 0.03 0.00 0.00 0.08 0.08
3.8: 0.40 0.01 0.15 0.00 0.00 0.20 0.20
4.0: 0.69 0.02 0.30 0.00 0.00 0.34 0.34
4.2: 0.94 0.02 0.47 0.00 0.00 0.47 0.47
4.4: 1.08 0.02 0.56 0.00 0.00 0.54 0.54
4.6: 1.19 0.03 0.63 0.00 0.00 0.59 0.59
4.8: 1.08 0.03 0.57 0.00 0.00 0.54 0.54
5.0: 1.10 0.03 0.56 0.00 0.00 0.55 0.55
5.2: 0.94 0.03 0.44 0.00 0.00 0.47 0.47
5.4: 0.83 0.03 0.35 0.00 0.00 0.41 0.41
5.6: 0.84 0.03 0.37 0.00 0.00 0.42 0.42

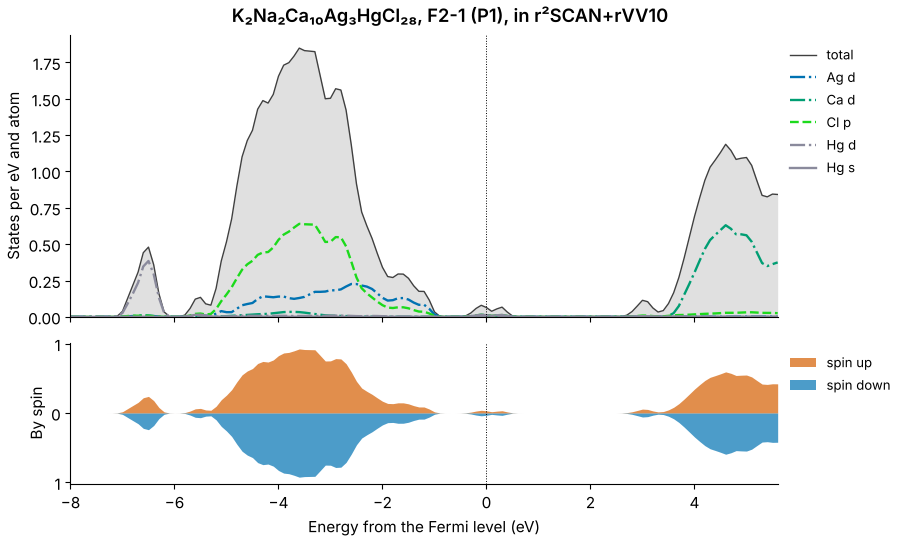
Density of states of F2-1, smeared by 0.1 eV. It is a metal. No bands along a path were calculated for this cell of 46 atoms.
